# Polymorphs under pressure: SrCoCu3O4, polymorph S60

DFT here is VASP in r²SCAN+rVV10.

The nominal charges in SrCoCu3O4 are Sr +2, Co +3, Cu +1 and O -2.

## The polymorphs of SrCoCu3O4 under pressure

Pressure favours the denser polymorph, since its free energy rises at a rate equal to its volume. All are counted from S60, which has the lowest free energy at 300 K among those calculated in DFT, though it need not have the lowest static energy. To first order, one that lies ΔF above it and differs in volume by ΔV overtakes it at P = −ΔF/ΔV, where one GPa times one Å³ is 6.2415 meV. The static energy ΔE gives a second estimate, without vibrations or the orderings' entropy.

No new runs are needed for this. A static energy is that of the polymorph's lowest state, as it was relaxed for the ranking in r²SCAN+rVV10 without a U and with spins started parallel, with no spin–orbit coupling, and a volume is the mean over its states by their shares at 300 K. Some moments ended opposed in S14 and S19. The free energies are those of the polymorphs' ranking, which adds the learned potential's harmonic vibrations and the orderings' entropy to DFT's energies. A relaxation settles a volume only roughly, so a ΔV within a chosen 0.5%, here 0.069 Å³/atom, is taken to leave the crossing unresolved.

| polymorph | volume (Å³/atom) | ΔV (Å³/atom) | ΔF at 300 K (meV/atom) | static ΔE (meV/atom) | crossing at 300 K (GPa) | static crossing (GPa) |
| --- | --- | --- | --- | --- | --- | --- |
| S60 | 13.801 | 0.000 | 0.00 | 0.00 | — | — |
| S73 | 13.891 | +0.090 | +8.44 | +18.71 | none | none |
| S108 | 14.220 | +0.419 | +14.35 | +23.77 | none | none |
| S14 | 13.069 | -0.732 | +15.31 | +18.34 | 3.35 | 4.01 |
| S134 | 14.310 | +0.509 | +16.08 | +26.37 | none | none |
| S185 | 14.372 | +0.571 | +16.51 | +27.48 | none | none |
| F1 | 13.491 | -0.310 | +20.64 | +23.06 | 10.67 | 11.92 |
| F2 | 13.133 | -0.668 | +22.33 | +24.80 | 5.36 | 5.95 |
| S123 | 13.537 | -0.264 | +22.51 | +28.88 | 13.66 | above 13.7 |
| S19 | 13.119 | -0.682 | +24.97 | +28.57 | 5.87 | 6.71 |
| S17 | 12.995 | -0.806 | +34.47 | +37.49 | 6.85 | 7.45 |
| S198 | 16.802 | +3.001 | +50.62 | +55.82 | none | none |

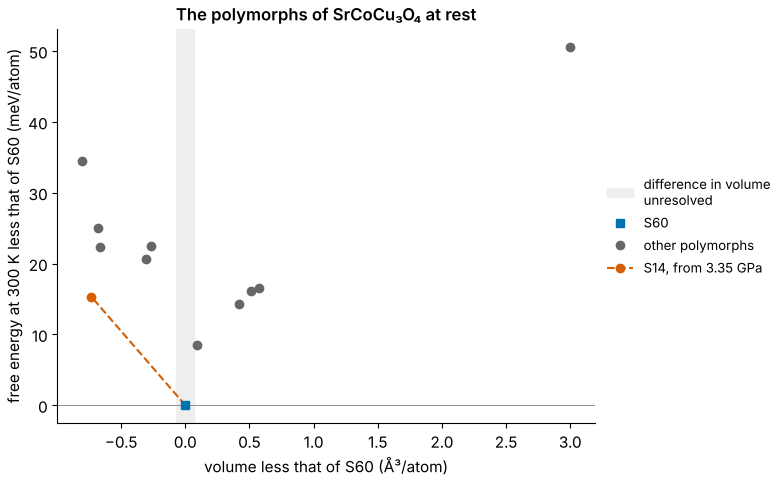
Each polymorph's free energy at 300 K against its static volume, both counted from those of S60. Pressure favours the points to the left. A dashed line leads to each polymorph that takes over, and its steepness is proportional to the pressure at which it does.

First order neglects that two polymorphs may compress differently, so it holds only at a pressure that is small beside the bulk modulus. That of S60 is 68.6 GPa, and the order is followed to a fifth of it, 13.7 GPa. At 300 K, S14 takes over from S60 at 15.31/(0.732 × 6.2415) = 3.35 GPa. Moving their difference in volume by 0.069 either way makes that 3.06 to 3.70 GPa, and each meV per atom of error in their free energies moves it by 0.22 GPa.

### How far to trust it

The thermal terms are the learned potential's and harmonic, which is poor for a polymorph with soft modes, and nothing here measures their error. The volumes are static ones at rest, so thermal expansion is left out. Only polymorphs that were calculated in DFT are compared, so a denser one that is high at rest would be missed, and so would decomposition into other compounds. The first-order comparison has no U, whose effect on that order wasn't calculated.
